# The vibrations of NaCuAgAuO2

The nominal charges in NaCuAgAuO2 are Na +1, Cu +1, Ag +1, Au +1 and O -2. These are the harmonic vibrations of its low states, in a learned interatomic potential.

## S1, at 0.0 meV/atom

Harmonic phonons, in a supercell of 144 atoms: the mean frequency is 7.46 THz and the highest 20.93 THz.
This small supercell only interpolates most wave vectors, so imaginary modes in it are weak evidence of instability. They came out at q = (0.5, 0, 0.5), 22.98i THz (its cell is too large to follow); q = (0.5, 0, 0), 22.98i THz (its cell is too large to follow); q = (0.5, 0.5, 0.5), 22.22i THz (its cell is too large to follow); q = (0.5, 0.5, 0), 22.22i THz (its cell is too large to follow).
On the mesh, 0.9% of the modes came out below 0.3i THz. Imaginary modes count as real in what follows.
The zero-point energy is 47.7 meV/atom. The vibrational free energy is 1.5 meV/atom at 300 K and -270.0 at 900 K, with entropies of 3.47 and 6.54 k per atom.

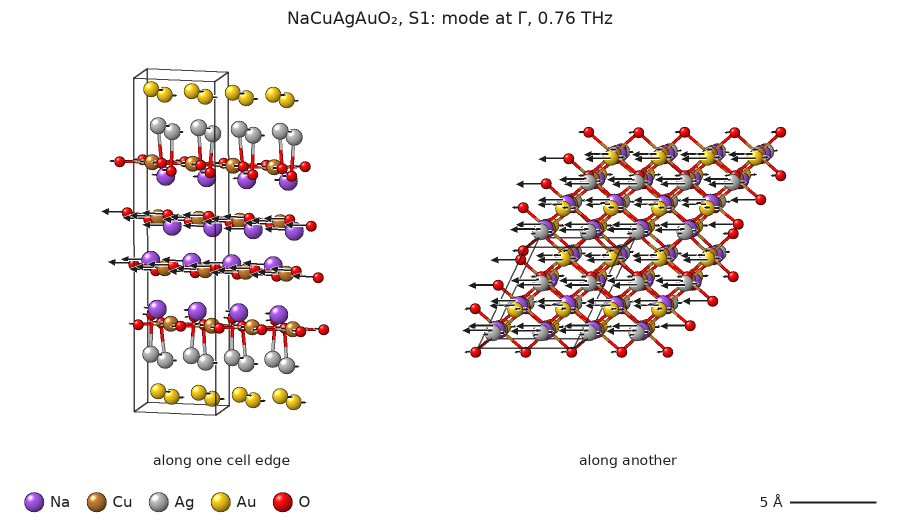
The lowest optical mode at Γ, in S1: 0.76 THz (25 cm⁻¹). By kinetic energy it is 42% Cu, 21% O, 17% Au and 15% Na. The arrows give the atoms' displacements, much enlarged and seen along two edges of the cell. Those under 15% of the largest are left out.

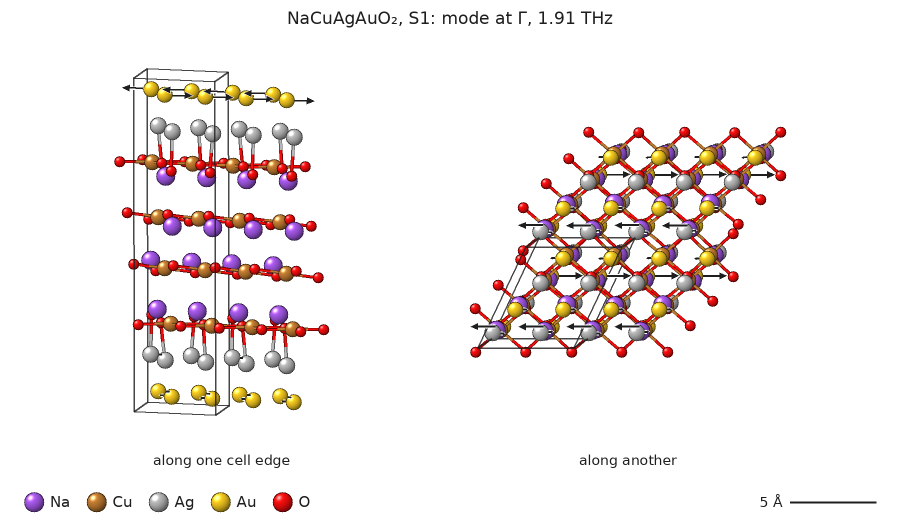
The mode at Γ in which Au carries most of the motion, in S1: 1.91 THz (64 cm⁻¹). By kinetic energy it is 99% Au. The arrows give the atoms' displacements, much enlarged and seen along two edges of the cell. Those under 15% of the largest are left out.

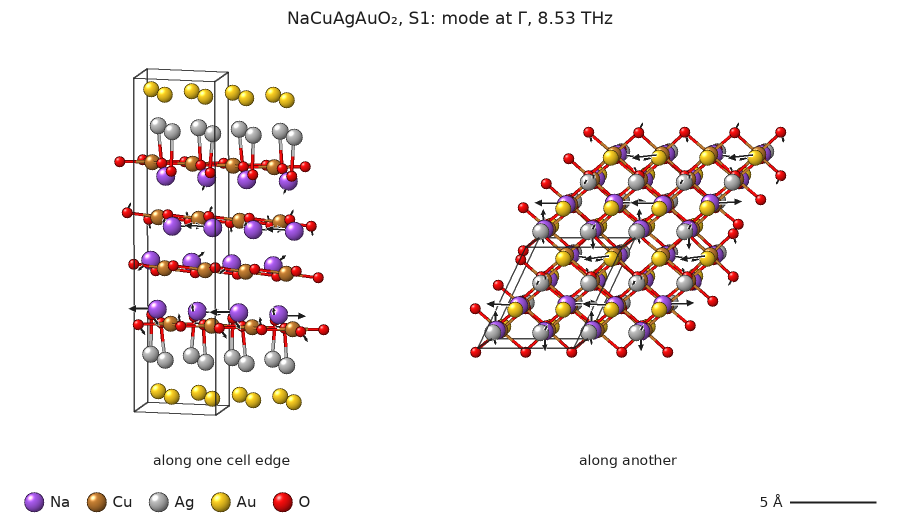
The mode at Γ in which Na carries most of the motion, in S1: 8.53 THz (284 cm⁻¹). By kinetic energy it is 89% Na. The arrows give the atoms' displacements, much enlarged and seen along two edges of the cell. Those under 15% of the largest are left out.

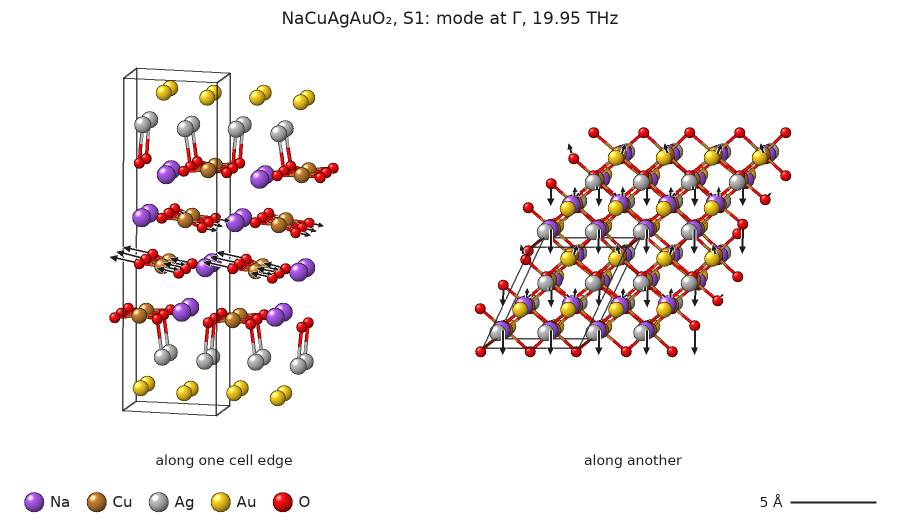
The highest mode at Γ, in S1: 19.95 THz (665 cm⁻¹). By kinetic energy it is 71% O and 29% Cu. The arrows give the atoms' displacements, much enlarged and seen along two edges of the cell. Those under 15% of the largest are left out.

## S178, at +27.2 meV/atom

Harmonic phonons, in a supercell of 144 atoms: the mean frequency is 7.52 THz and the highest 19.89 THz.
This small supercell only interpolates most wave vectors, so imaginary modes in it are weak evidence of instability. They came out at q = (0, 0.5, 0.5), 0.40i THz (its cell is too large to follow); q = (0, 0.5, 0), 0.40i THz (its cell is too large to follow).
The zero-point energy is 46.6 meV/atom. The vibrational free energy is 0.5 meV/atom at 300 K and -272.0 at 900 K, with entropies of 3.48 and 6.57 k per atom.

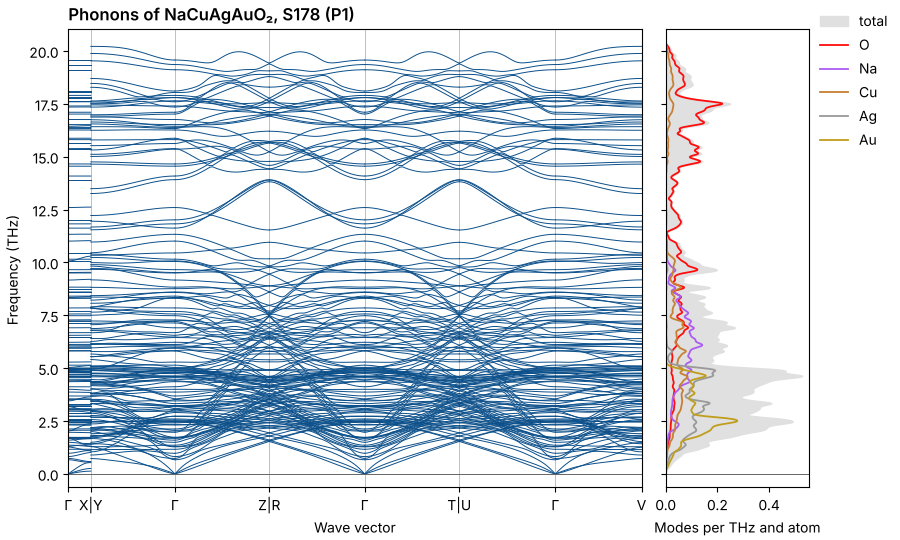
The phonon dispersion of S178, at +27.2 meV/atom, and its density of states by element, from finite displacements in a supercell of 1536 atoms in the learned potential, with no splitting of longitudinal and transverse optical modes at Γ. No branch is imaginary. The search's smaller supercell had given 0.40i THz at q = (0, 0.5, 0.5), which this one doesn't bear out. The top tenth of the frequency range, which ends near 20.2 THz, is 71% O and 29% Cu by kinetic energy, and the lowest 15% of the modes are 47% Au and 32% Ag.

